# The orderings of AlAg10B5Se6S8 on framework F1

The nominal charges in AlAg10B5Se6S8 are Al +3, Ag +1, B +3, Se -2 and S -2. This lists ways in which its elements can be arranged on one framework, each relaxed, atoms and cell together. These energies come from a learned interatomic potential, not from DFT, and are for static structures at zero pressure.

Framework F1 was taken from state S1. In its cell of 30 atoms, B and Al share sites and S and Se share sites, which gives 18018 arrangements. With the shared sites taken as alike it has space group P1, and 1 symmetry operations map the cell on itself. 1820 distinct ones were relaxed. A lattice cluster expansion proposed most of them, by importance sampling, but every energy is the potential's own. In 507 the atoms left the framework as they relaxed.

The mean cell, in Å and degrees: a 7.350, b 8.416, c 10.738, α 67.5, β 79.4, γ 75.5
Its other atoms, in fractional coordinates:
Ag 0.525 0.958 0.290
Ag 0.375 0.828 0.573
Ag 0.543 0.248 0.974
Ag 0.470 0.756 0.079
Ag 0.992 0.158 0.809
Ag 0.862 0.074 0.453
Ag 0.691 0.418 0.154
Ag 0.791 0.440 0.466
Ag 0.315 0.880 0.826
Ag 0.742 0.907 0.749
The shared sites:
1 0.971 0.737 0.934
2 0.541 0.216 0.347
3 0.335 0.071 0.982
4 0.612 0.222 0.650
5 0.547 0.556 0.901
6 0.027 0.462 0.794
7 0.303 0.542 0.496
8 0.405 0.266 0.515
9 0.113 0.083 0.114
10 0.186 0.695 0.345
11 0.190 0.122 0.591
12 0.732 0.728 0.571
13 0.715 0.683 0.242
14 0.171 0.618 0.203
15 0.056 0.321 0.131
16 0.148 0.942 0.315
17 0.891 0.033 0.063
18 0.005 0.493 0.963
19 0.760 0.581 0.756
20 0.934 0.769 0.117

Each line gives the elements on the shared sites in that order, the space group before relaxing if it isn't P1, the number of arrangements that symmetry makes the same as this one, the relaxed volume in Å³/atom, and the energy in meV per atom above the lowest state of AlAg10B5Se6S8 that the search found. These are the 100 lowest of the 1820, in no order.

S Se Se Se S S Se Al B B Se Se S S S S S B B B, ×1, 19.60, +12.1
S S Se Se Se S S Al B B Se S Se S S Se S B B B, ×1, 19.61, +12.3
S Se S Se S S S Al B B Se Se Se S S S Se B B B, ×1, 19.57, +8.6
S Se S Se S Se S Al B B Se Se Se S S S S B B B, ×1, 19.44, +14.9
Se Se Se S Se S S Al B B Se S Se S S S S B B B, ×1, 19.54, +12.5
S Se S S Se S Se Al B B Se Se Se S S S S B B B, ×1, 19.47, +12.7
S Se Se S Se S S Al B B Se Se S S S S Se B B B, ×1, 19.54, +12.5
S S S Se Se S S Al B B Se Se Se S Se S S B B B, ×1, 19.36, +13.2
S Se S Se Se S S Al B B Se Se Se S S S S B B B, ×1, 19.42, +0.7
S Se Se Se Se S S Al B B S Se Se S S S S B B B, ×1, 19.49, +8.4
Se Se S Se Se S S Al B B Se S S S S S Se B B B, ×1, 19.56, +15.7
S Se S Se Se S S Al B B Se Se S S Se S S B B B, ×1, 19.37, +12.7
S S Se S Se S S Al B B Se Se Se S S S Se B B B, ×1, 19.45, +15.6
S Se S Se S S S Al B B Se Se Se Se S S S B B B, ×1, 19.49, +13.7
S Se Se Se Se S S Al B B Se S S S S Se S B B B, ×1, 19.61, +12.0
S S Se Se S S Se Al B B Se Se Se S S S S B B B, ×1, 19.57, +12.9
S Se S Se S S Se Al B B Se Se Se S S S S B B B, ×1, 19.58, +10.6
Se Se Se Se S S S Al B B Se S Se S S S S B B B, ×1, 19.66, +11.2
S Se Se Se S S S Al B B Se Se S S S S Se B B B, ×1, 19.61, +10.6
S S Se Se Se S S Al B B Se Se Se S S S S B B B, ×1, 19.46, +3.5
S Se Se S Se S Se Al B B Se Se S S S S S B B B, ×1, 19.51, +14.8
S S Se Se Se S S Al B B Se Se S S Se S S B B B, ×1, 19.41, +15.7
S Se S S Se S S Al B B Se Se Se S S S Se B B B, ×1, 19.55, +10.2
S Se S S Se S S Al B B Se Se Se Se S S S B B B, ×1, 19.38, +15.7
S S Se S Se S Se Al B B Se Se Se S S S S B B B, ×1, 19.51, +15.0
S Se Se Se Se S S Al B B Se Se S S S S S B B B, ×1, 19.46, +3.0
S Se S Se Se S S Al B B Se S Se S S Se S B B B, ×1, 19.57, +10.1
S Se Se Se S S S Al B B Se Se S Se S S S B B B, ×1, 19.51, +14.7
S S Se Se S S S Al B B Se Se Se S S S Se B B B, ×1, 19.61, +12.0
S Se Se Se Se S Se Al B B S Se S S S S S B B B, ×1, 19.51, +15.3
Se Se Se Se Se S S Al B B Se S S S S S S B B B, ×1, 19.57, +9.7
S Se S Se Se S Se Al B B Se Se S S S S S B B B, ×1, 19.47, +9.3
S S Se Se Se S S Al B B Se Se S Se S S S B B B, ×1, 19.41, +14.6
S Se S Se Se S S Al B B S Se Se S S S Se B B B, ×1, 19.45, +14.5
S Se Se S S S Se Al B B Se Se Se S S S S B B B, ×1, 19.59, +15.5
S Se Se Se S S S Al B B Se Se Se S S S S B B B, ×1, 19.55, +4.0
S Se Se S Se S S Al B B Se S Se S S Se S B B B, ×1, 19.62, +15.3
S Se Se Se S S S Al B B Se Se S S Se S S B B B, ×1, 19.49, +15.7
S S S Se Se S Se Al B B Se Se Se S S S S B B B, ×1, 19.46, +9.5
Se S Se Se Se S S Al B B Se S Se S S S S B B B, ×1, 19.56, +10.9
S S Se Se Se S S Al B B Se Se S S S S Se B B B, ×1, 19.47, +12.8
S S S Se Se S S Al B B Se Se Se Se S S S B B B, ×1, 19.36, +12.6
Se Se S Se Se S S Al B B Se S Se S S S S B B B, ×1, 19.52, +7.9
S Se S Se Se S Se Al B B S Se Se S S S S B B B, ×1, 19.47, +13.6
Se Se Se Se Se S S Al B B S S Se S S S S B B B, ×1, 19.59, +15.3
S Se S Se Se S S Al B B Se Se S S S S Se B B B, ×1, 19.44, +8.7
S Se S Se Se Se S Al B B Se Se S S S S S B B B, ×1, 19.35, +13.1
S Se Se S S S S Al B B Se Se Se S S S Se B B B, ×1, 19.61, +12.4
Se Se S Se S S S Al B B Se S Se S S S Se B B B, ×1, 19.69, +15.8
S Se S Se S S S Al B B Se Se Se S Se S S B B B, ×1, 19.59, +13.2
S Se Se S Se S S Al B B Se Se Se S S S S B B B, ×1, 19.47, +6.1
S S Se Se Se S Se Al B B Se Se S S S S S B B B, ×1, 19.51, +11.9
S Se S Se Se S S Al B B Se Se S Se S S S B B B, ×1, 19.38, +11.7
S Se Se Se S S S Al B B Se S Se S S Se S B B B, ×1, 19.70, +13.2
S S S Se Se Se S Al B B Se Se Se S S S S B B B, ×1, 19.33, +13.3
S S S Se Se S S Al B B Se Se Se S S S Se B B B, ×1, 19.42, +9.1
Se S Se Se Se S S Al B B Se Se S S S S S B B B, ×1, 19.46, +13.4
S Se Se Se Se S S Al B B Se S S Se S S S B B B, ×1, 19.51, +11.0
S Se S Se S S S Al B B Se Se Se S S Se S B B B, ×1, 19.58, +14.0
S S Se Se Se Se S Al B B Se S Se S S S S B B B, ×1, 19.48, +13.0
S S Se Se Se S S Al B B Se S Se S S S Se B B B, ×1, 19.56, +10.0
S Se S Se S S Se Al B B Se S Se S S S Se B B B, ×1, 19.74, +14.0
S Se Se Se S S S Al B B Se S Se S Se S S B B B, ×1, 19.60, +13.5
S S Se Se Se S S Al B B Se S Se Se S S S B B B, ×1, 19.50, +12.4
S Se S Se Se S Se Al B B Se S Se S S S S B B B, ×1, 19.56, +6.1
S Se Se Se Se S Se Al B B S S Se S S S S B B B, ×1, 19.60, +12.4
S Se Se Se Se S S Al B B Se S S S S S Se B B B, ×1, 19.57, +9.3
S Se Se Se Se Se S Al B B Se S S S S S S B B B, ×1, 19.49, +12.3
S Se Se Se S S S Al B B Se Se S S S Se S B B B, ×1, 19.59, +15.4
S Se S Se Se S S Al B B Se S Se Se S S S B B B, ×1, 19.47, +9.6
S S Se Se Se S Se Al B B Se S Se S S S S B B B, ×1, 19.60, +8.6
Se S S Se Se S S Al B B Se Se Se S S S S B B B, ×1, 19.40, +10.9
S Se Se S Se S S Al B B Se S Se S Se S S B B B, ×1, 19.48, +14.4
S Se S S Se S Se Al B B Se S Se S S S Se B B B, ×1, 19.68, +15.6
Se Se S Se Se S S Al B B Se Se S S S S S B B B, ×1, 19.42, +10.2
S Se Se Se Se S Se Al B B Se S S S S S S B B B, ×1, 19.61, +8.0
S Se S Se Se Se S Al B B Se S Se S S S S B B B, ×1, 19.43, +10.1
S Se Se Se Se S S Al B B S S Se S S S Se B B B, ×1, 19.59, +14.9
S Se S Se Se S S Al B B Se S Se S S S Se B B B, ×1, 19.52, +6.2
S Se Se S Se S S Al B B Se S Se Se S S S B B B, ×1, 19.51, +14.6
S Se S Se Se S S Al B B Se S Se S Se S S B B B, ×1, 19.46, +9.9
S Se Se S Se Se S Al B B Se S Se S S S S B B B, ×1, 19.47, +15.4
S Se Se S Se S S Al B B Se S Se S S S Se B B B, ×1, 19.55, +11.6
S S Se Se Se S S Al B B Se Se S S S Se S B B B, ×1, 19.51, +15.1
S Se Se Se S S Se Al B B Se S Se S S S S B B B, ×1, 19.70, +9.2
Se Se S Se S S S Al B B Se Se Se S S S S B B B, ×1, 19.65, +10.4
S Se Se Se S S S Al B B Se S Se Se S S S B B B, ×1, 19.61, +13.0
S Se S Se Se S S Al B B Se Se S S S Se S B B B, ×1, 19.48, +12.8
Se S Se Se S S S Al B B Se Se Se S S S S B B B, ×1, 19.53, +14.6
S Se Se Se Se S S Al B B Se S Se S S S S B B B, ×1, 19.55, 0.0
S Se S Se Se S Se Al B B Se S S S S S Se B B B, ×1, 19.61, +14.2
S Se Se Se Se S S Al B B Se S S S Se S S B B B, ×1, 19.51, +11.9
Se Se S S Se S S Al B B Se Se Se S S S S B B B, ×1, 19.43, +13.5
S Se Se S Se S Se Al B B Se S Se S S S S B B B, ×1, 19.60, +11.2
S S Se Se Se S S Al B B Se S Se S Se S S B B B, ×1, 19.50, +12.8
S S S Se Se S Se Al B B Se S Se S S S Se B B B, ×1, 19.56, +14.9
Se Se Se Se S S S Al B B Se Se S S S S S B B B, ×1, 19.55, +13.1
S S S Se Se S S Al B B Se Se Se S S Se S B B B, ×1, 19.47, +12.8
S Se Se Se S S S Al B B Se S Se S S S Se B B B, ×1, 19.72, +9.0
S Se Se Se S Se S Al B B Se S Se S S S S B B B, ×1, 19.58, +14.2

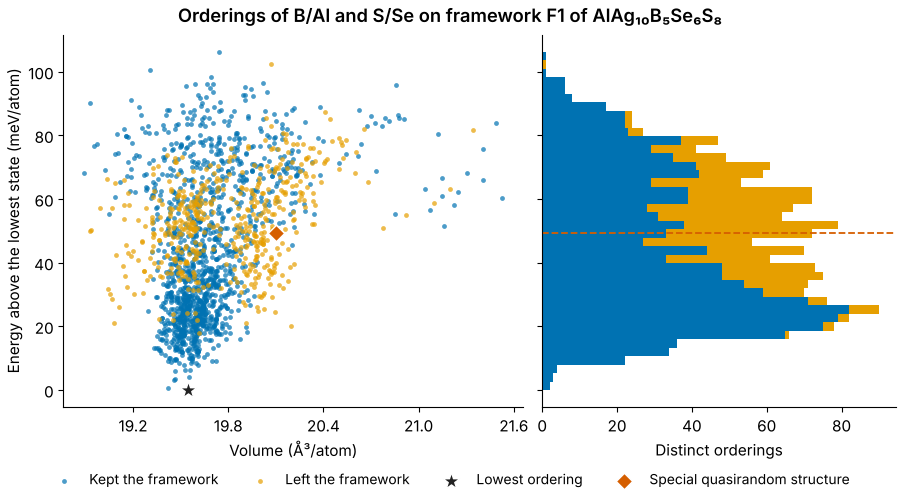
A sample of 1,820 orderings of B/Al and S/Se in the 30-atom cell of framework F1, weighted towards low energies, lies from 0.0 to +106.3 meV/atom once relaxed. The special quasirandom structure lies at +49.4. In 507 the atoms left the framework.
